# Growing a film: the amorphous limit and substrates: Hg2Ge3Ru3Pb4F44, polymorph F1

The nominal charges in Hg2Ge3Ru3Pb4F44 are Hg +2, Ge +4, Ru +4, Pb +4 and F -1.

Five copies of S1, of 112 atoms each, were melted in the learned potential at 2000 K, which is superheated and no melting point, and held there for 8 ps. Each liquid was relaxed as it stood, and also cooled from 1500 to 400 K at 34.4 K/ps and then relaxed.

To melt it, the crystal was expanded and heated in steps. The slowest element's mean square displacement in each step, as the median of the five, and then in each held liquid over its second half:
```
1200 K  1.26 Å²
1600 K  2.29 Å²
2000 K  4.22 Å²
in the liquids: 8.2 4.1 5.5 6.8 11.8 Å²
```

Energies in meV/atom at 0 K. Strongest Bragg peak (S1 has 0.26; above 0.5 not counted as a glass, a test that a recrystallised sample would pass here). Share of the nominal anions bonded to another one.
```
melt  quench   E - E(S1)  V/V(S1)  Bragg peak  paired anions
   1  at once      +37.0     1.18        0.11           0.00
   2  at once      +25.9     1.13        0.12           0.00
   3  at once      +41.8     1.19        0.13           0.00
   4  at once      +27.4     1.21        0.16           0.00
   5  at once      +25.5     1.10        0.11           0.00
   1  cooled       +34.7     1.20        0.17           0.00
   2  cooled       +26.2     1.22        0.15           0.00
   3  cooled       +20.3     1.22        0.20           0.00
   4  cooled       +30.6     1.17        0.11           0.00
   5  cooled       +28.1     1.18        0.13           0.00
at once: 5 glasses, lowest +25.5, mean +31.5, standard deviation 7.4
cooled: 5 glasses, lowest +20.3, mean +28.0, standard deviation 5.3
```

The samples are small and were cooled in picoseconds, so a real amorphous film would lie lower, and the limit is an upper bound. The standard deviation is between melts, and leaves out the error of the potential. Only lattices were compared, with nothing calculated of the interface or of reactions at it. Matches in large cells often arise by chance.

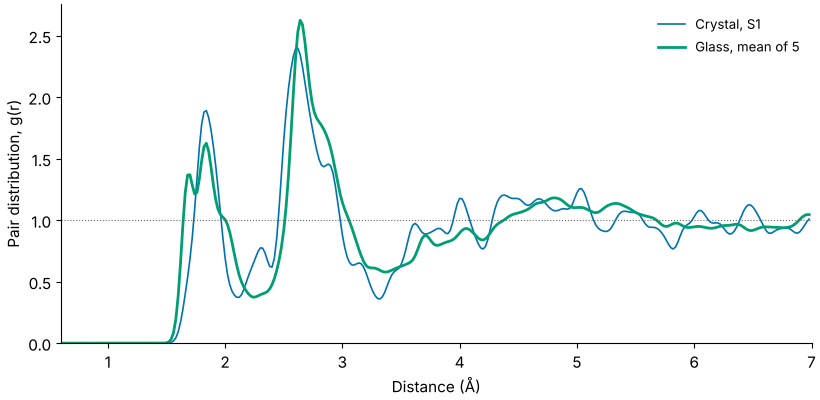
The pair distribution of all atoms in S1 and in the cooled glasses, broadened by 0.05 Å.

Each close polymorph's matches follow. Planes are indexed in the conventional cell on the first line, and a positive strain stretches the film.

```
F1: P1, a b c 7.805 7.825 13.262, angles 78.6 78.7 80.0, from DFT, at this ordering's positions with shared sites taken as one
substrate  face        film plane  cells, film:substrate  area (Å²)  film's strains (%)
MgO        (1 1 1)     (0 0 1)                       1:8       60.7  +2.06 -1.10
substrates that match: 1 of 29
```

```
S100: P1, a b c 7.593 8.150 13.379, angles 82.3 89.8 81.5, from DFT
substrate  face        film plane  cells, film:substrate  area (Å²)  film's strains (%)
CaF2       (1 1 1)     (0 1 0)                       1:8      101.5  +0.84 -0.92
Au         (1 1 1)     (0 1 0)                      1:14      102.1  +1.12 -0.64
Si         (1 1 1)     (0 1 0)                       1:8      102.3  +1.24 -0.52
GaP        (1 1 1)     (0 1 0)                       1:8      102.5  +1.33 -0.44
Cu         (1 1 1)     (0 1 0)                      1:18       98.8  -0.50 -2.23
BaF2       (1 1 1)     (0 1 0)                       1:6       98.8  -0.52 -2.25
substrates that match: 6 of 29
```

```
F3: P1, a b c 5.289 9.738 15.430, angles 90.9 93.6 103.7, from DFT, at this ordering's positions with shared sites taken as one
substrate  face        film plane  cells, film:substrate  area (Å²)  film's strains (%)
AlN        (0 0 0 1)   (0 0 1)                      2:12      100.0  +2.40 -2.45
LaAlO3     (0 0 0 1)   (0 0 1)                       2:4       99.2  +2.00 -2.82
substrates that match: 2 of 29
```

```
S150: P1, a b c 7.721 8.273 12.707, angles 86.1 79.0 76.9, from DFT
substrate  face        film plane  cells, film:substrate  area (Å²)  film's strains (%)
Au         (1 1 1)     (0 1 0)                      1:13       94.8  +0.52 -2.09
MgO        (1 1 1)     (0 1 0)                      1:13       98.7  +2.56 -0.10
CaF2       (0 0 1)     (0 1 -1)                      1:8      117.2  +2.57 -1.49
Cu         (1 1 1)     (0 1 -1)                     1:21      115.3  +2.12 -2.65
BaF2       (1 1 1)     (0 1 -1)                      1:7      115.2  +2.10 -2.68
Si         (0 0 1)     (0 1 -1)                      1:8      118.1  +2.99 -1.09
substrates that match: 6 of 29
```

```
S97: P1, a b c 7.553 8.429 12.914, angles 88.4 80.0 77.7, from DFT
substrate  face        film plane  cells, film:substrate  area (Å²)  film's strains (%)
Al2O3      (1 1 -2 0)  (1 0 0)                       1:3      106.6  +0.99 -2.96
BaF2       (1 1 1)     (0 1 -1)                      1:7      115.2  +1.65 -0.51
LaAlO3     (0 1 -1 2)  (0 1 1)                       1:4      114.4  +1.22 -1.67
Cu         (1 1 1)     (0 1 -1)                     1:21      115.3  +1.68 -0.48
CaF2       (0 0 1)     (0 1 -1)                      1:8      117.2  +2.34 +0.49
Pt         (1 1 1)     (0 1 1)                      1:17      113.6  +1.64 -2.70
substrates that match: 8 of 29, the first 6 shown
```

```
S105: P1, a b c 7.866 7.930 13.590, angles 100.7 92.3 98.5, from DFT
substrate  face        film plane  cells, film:substrate  area (Å²)  film's strains (%)
MgO        (1 1 1)     (0 0 1)                       1:8       60.7  -0.33 -1.26
SiC        (0 0 0 1)   (1 0 0)                      1:13      106.4  +2.86 -2.34
LiF        (0 0 1)     (0 1 -1)                     1:14      110.7  +1.34 -2.93
substrates that match: 3 of 29
```

```
S122: P1, a b c 7.588 8.415 13.197, angles 92.5 97.9 99.9, from DFT
substrate  face        film plane  cells, film:substrate  area (Å²)  film's strains (%)
Cu         (1 1 1)     (0 1 0)                      1:18       98.8  +2.56 -2.84
BaF2       (1 1 1)     (0 1 -1)                      1:7      115.2  +2.74 -1.40
GaP        (0 0 1)     (1 0 -1)                      1:8      118.3  +2.29 -2.92
substrates that match: 3 of 29
```

```
S139: P1, a b c 7.800 8.012 13.257, angles 89.1 81.0 79.4, from DFT
substrate  face        film plane  cells, film:substrate  area (Å²)  film's strains (%)
MgO        (1 1 1)     (1 0 0)                      1:14      106.3  +2.46 -2.35
Al2O3      (1 1 -2 0)  (1 0 0)                       1:3      106.6  +2.79 -2.33
GaP        (0 0 1)     (0 1 -1)                      1:8      118.3  +1.75 -1.80
Si         (0 0 1)     (0 1 -1)                      1:8      118.1  +1.66 -1.88
CaF2       (0 0 1)     (0 1 -1)                      1:8      117.2  +1.25 -2.27
NdGaO3     (1 0 1)     (0 1 1)                       1:2      119.2  +1.72 -2.27
substrates that match: 6 of 29
```

```
S206: P1, a b c 7.815 7.977 13.264, angles 86.8 80.6 77.9, from DFT
substrate  face        film plane  cells, film:substrate  area (Å²)  film's strains (%)
GaP        (0 0 1)     (0 1 -1)                      1:8      118.3  +0.06 -1.61
Si         (0 0 1)     (0 1 -1)                      1:8      118.1  -0.02 -1.69
CaF2       (0 0 1)     (0 1 -1)                      1:8      117.2  -0.42 -2.09
NdGaO3     (1 0 1)     (0 1 1)                       1:2      119.2  +2.86 -1.70
substrates that match: 4 of 29
```

Those substrates' conventional cells, in Å, as relaxed in r²SCAN+rVV10:
```
MgO      Fm-3m     4.187 4.187 4.187
CaF2     Fm-3m     5.413 5.413 5.413
Au       Fm-3m     4.103 4.103 4.103
Si       Fd-3m     5.434 5.434 5.434
GaP      F-43m     5.439 5.439 5.439
Cu       Fm-3m     3.561 3.561 3.561
BaF2     Fm-3m     6.166 6.166 6.166
AlN      P6_3mc    3.101 3.101 4.969
LaAlO3   R-3c      5.351 5.351 13.075
Al2O3    R-3c      4.750 4.750 12.962
Pt       Fm-3m     3.929 3.929 3.929
SiC      P6_3mc    3.074 3.074 10.063
LiF      Fm-3m     3.977 3.977 3.977
NdGaO3   Pnma      5.504 7.711 5.429
```
